# The statistical mechanics of RbMg2Tl4HgI10

The nominal charges in RbMg2Tl4HgI10 are Rb +1, Mg +2, Tl +1, Hg +1 and I -1. This works out the orderings within each of its polymorphs, which polymorph is lowest at each temperature, and whether it would split into other compounds. These energies come from a learned interatomic potential, not from DFT, and are for static structures at zero pressure. Heights are in meV per atom above the lowest state that the search found. A structure is given by its space group, its conventional cell in Å and degrees, and one atom of each site, with its Wyckoff position and fractional coordinates. Wave vectors and meshes refer to the primitive cell that was calculated, which isn't always the one printed. An atom's neighbours are those within 1.2 times the distance of its nearest, with each distance scaled by the two atoms' covalent radii, and any within the sum of those radii.

## Exchanges

The energy in eV to exchange two atoms and relax, from the cheapest to the dearest exchange tried:
In S1, in a cell of 36 atoms: Mg with Rb, 1.09 to 1.33; Mg with Hg, 0.83 to 0.88; Mg with Tl, 0.76 to 1.52; Rb with Hg, 1.60 to 1.75; Rb with Tl, 0.03 to 0.23; Hg with Tl, 1.27 to 1.55.
In S11, in a cell of 36 atoms: Mg with Rb, 0.81 to 1.24; Mg with Hg, 0.80 to 1.05; Mg with Tl, 0.68 to 1.20; Rb with Hg, 0.77 to 1.18; Rb with Tl, 0.01 to 0.22; Hg with Tl, 0.93 to 1.68.
In S14, in a cell of 36 atoms: Mg with Rb, 0.87 to 1.42; Mg with Hg, 0.86 to 1.10; Mg with Tl, 0.79 to 1.47; Rb with Hg, 0.84 to 1.00; Rb with Tl, 0.04 to 0.24; Hg with Tl, 0.98 to 1.69.
In S19, in a cell of 36 atoms: Mg with Rb, 0.92 to 1.30; Mg with Hg, 0.71 to 0.88; Mg with Tl, 0.63 to 1.48; Rb with Hg, 1.88 to 1.96; Rb with Tl, 0.07 to 0.26; Hg with Tl, 1.11 to 1.62.
In S2636, in a cell of 36 atoms: Mg with Rb, -0.58 to 0.89; Mg with Hg, 0.18 to 3.18; Mg with Tl, 0.20 to 0.98; Rb with Hg, 0.52 to 1.25; Rb with Tl, -0.02 to 0.11; Hg with Tl, 0.15 to 1.44.

## Framework F1

Framework F1 was taken from state S1. In its cell of 36 atoms, Rb, Hg and Tl share sites, which gives 2970 arrangements. With the shared sites taken as alike it has space group P2, and 2 symmetry operations map the cell on itself. Symmetry leaves 1578 distinct ones, and all were relaxed. In 406 the atoms left the framework as they relaxed.

The lowest ordering of F1:
P1; a 10.458, b 10.477, c 12.774, α 90.0, β 90.0, γ 75.9
Rb 0.264 0.782 0.511
Rb 0.765 0.283 0.513
Mg 0.014 0.025 0.774
Mg 0.014 0.027 0.253
Mg 0.515 0.539 0.774
Mg 0.516 0.538 0.253
Tl 0.409 0.138 0.275
Tl 0.622 0.926 0.755
Tl 0.120 0.427 0.275
Tl 0.907 0.638 0.755
Tl 0.264 0.782 0.015
Tl 0.265 0.282 0.613
Tl 0.265 0.282 0.900
Tl 0.764 0.782 0.390
Hg 0.689 0.201 0.015
Hg 0.841 0.362 0.015
I 0.918 0.909 0.933
I 0.453 0.803 0.254
I 0.569 0.272 0.757
I 0.115 0.133 0.420
I 0.019 0.535 0.513
I 0.009 0.521 0.012
I 0.510 0.030 0.513
I 0.521 0.043 0.013
I 0.749 0.091 0.269
I 0.282 0.971 0.773
I 0.780 0.474 0.269
I 0.247 0.593 0.773
I 0.075 0.761 0.254
I 0.617 0.637 0.604
I 0.394 0.442 0.095
I 0.960 0.292 0.757
I 0.612 0.655 0.933
I 0.414 0.432 0.420
I 0.136 0.122 0.095
I 0.912 0.928 0.604
Rb has 10 I at 3.73–4.20 Å; Mg has 4 I at 2.68–2.74 Å; Tl has 8 or 10 I at 3.33–4.28 Å; Hg has 1 I at 2.70 Å.
Volume 37.71 Å³/atom. Energy 0.0 meV/atom.

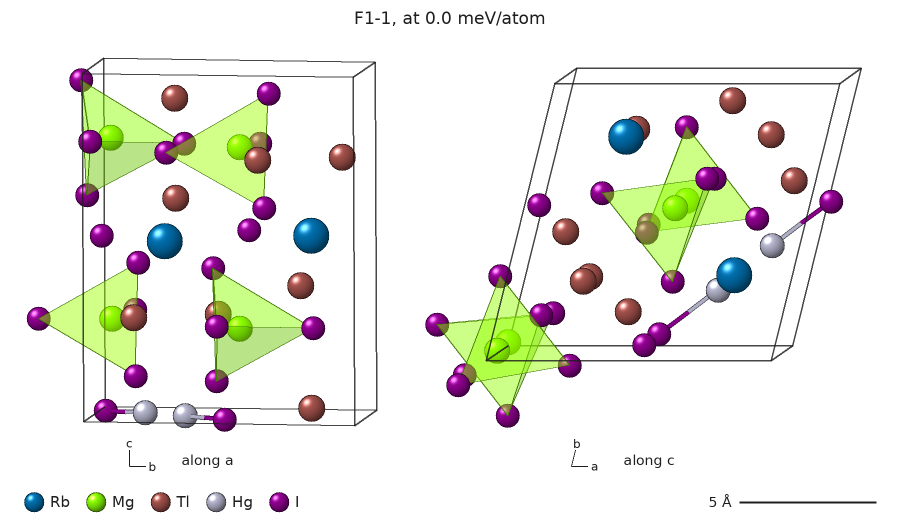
F1-1, at 0.0 meV/atom, seen along a (left) and along c (right), with its conventional cell outlined. Polyhedra are drawn round Mg, and the bonds of Rb and Tl are left out.

The special quasirandom structure of F1, relaxed:
P1; a 10.566, b 10.590, c 12.777, α 90.0, β 89.1, γ 74.4
Rb 0.131 0.433 0.268
Rb 0.270 0.773 0.006
Mg 0.014 0.029 0.758
Mg 0.000 0.044 0.272
Mg 0.531 0.516 0.757
Mg 0.517 0.533 0.273
Tl 0.243 0.757 0.521
Tl 0.803 0.316 0.524
Tl 0.705 0.159 0.997
Tl 0.833 0.401 0.048
Tl 0.425 0.108 0.256
Tl 0.637 0.894 0.742
Tl 0.271 0.274 0.625
Tl 0.265 0.279 0.909
Hg 0.917 0.650 0.747
Hg 0.734 0.831 0.392
I 0.923 0.894 0.909
I 0.396 0.793 0.272
I 0.585 0.249 0.748
I 0.125 0.145 0.424
I 0.012 0.533 0.541
I 0.052 0.539 0.012
I 0.515 0.018 0.504
I 0.497 0.004 0.008
I 0.738 0.157 0.273
I 0.281 0.961 0.749
I 0.773 0.531 0.292
I 0.265 0.575 0.761
I 0.019 0.786 0.285
I 0.605 0.634 0.588
I 0.441 0.417 0.102
I 0.957 0.294 0.783
I 0.628 0.634 0.913
I 0.410 0.419 0.430
I 0.109 0.126 0.098
I 0.907 0.954 0.587
Rb has 8 or 10 I at 3.51–4.39 Å; Mg has 4 I at 2.69–2.74 Å; Tl has 5 to 9 I at 3.08–4.19 Å (uncounted ones from 4.14); Hg has 2 or 3 I at 2.96–3.35 Å.
Volume 38.24 Å³/atom. Energy +75.5 meV/atom.

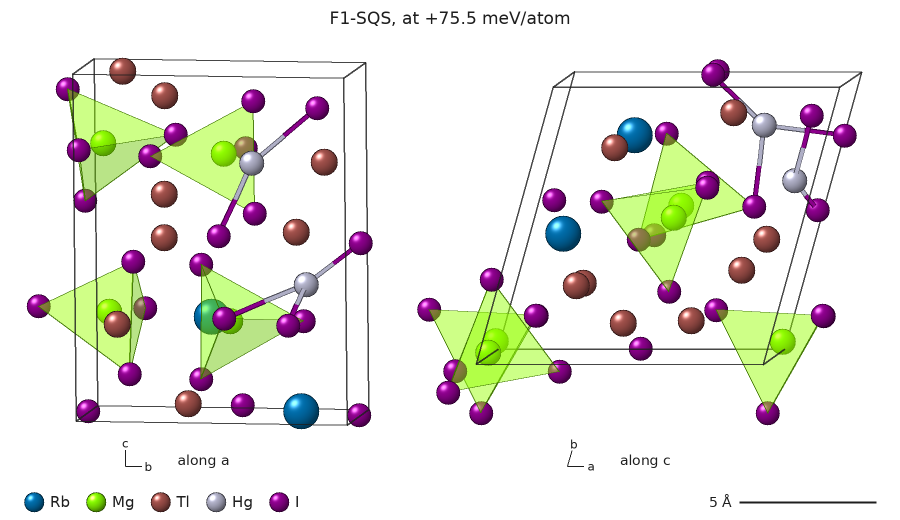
F1-SQS, at +75.5 meV/atom, seen along a (left) and along c (right), with its conventional cell outlined. Polyhedra are drawn round Mg, and the bonds of Rb and Tl are left out.

## Framework F2

Framework F2 was taken from state S11. In its cell of 36 atoms, Rb and Hg share sites, which gives 6 arrangements. With the shared sites taken as alike it has space group P1, and 1 symmetry operations map the cell on itself. Symmetry leaves 6 distinct ones, and all were relaxed. In 5 the atoms left the framework as they relaxed.

At 300 K, kT = 0.02585 eV. For F2, the 6 largest terms g exp(−ΔE/kT), with ΔE in eV for the cell of 36 atoms above its lowest ordering, and g the number of arrangements that an ordering stands for:
1 × exp(−0.0000/0.02585) = 1
1 × exp(−0.7948/0.02585) = 4.451e-14
1 × exp(−0.8121/0.02585) = 2.278e-14
1 × exp(−0.8562/0.02585) = 4.131e-15
1 × exp(−1.0917/0.02585) = 4.58e-19
1 × exp(−1.1837/0.02585) = 1.302e-20
Z = 1, so F = −kT ln Z = 0.0000 eV for the cell, or 0.00 meV/atom. The mean ΔE is 0.0000 eV, so S = ln Z + ⟨ΔE⟩/kT = 0.000 + 0.000 = 0.000 k for the cell, against ln 6 = 1.792 k for a random arrangement.

At 900 K, kT = 0.07756 eV. For F2, the 6 largest terms g exp(−ΔE/kT), with ΔE in eV for the cell of 36 atoms above its lowest ordering, and g the number of arrangements that an ordering stands for:
1 × exp(−0.0000/0.07756) = 1
1 × exp(−0.7948/0.07756) = 3.544e-05
1 × exp(−0.8121/0.07756) = 2.835e-05
1 × exp(−0.8562/0.07756) = 1.605e-05
1 × exp(−1.0917/0.07756) = 7.708e-07
1 × exp(−1.1837/0.07756) = 2.352e-07
Z = 1, so F = −kT ln Z = 0.0000 eV for the cell, or 0.00 meV/atom. The mean ΔE is 0.0001 eV, so S = ln Z + ⟨ΔE⟩/kT = 0.000 + 0.001 = 0.001 k for the cell, against ln 6 = 1.792 k for a random arrangement.

For F2 against temperature: the mean energy and the free energy of the arrangements (meV/atom above the lowest state, without vibrations), their entropy and heat capacity (k per atom), the lowest ordering's share, and the Warren–Cowley parameters of nearest shared sites (Rb-Hg), which are negative where unlike neighbours are commoner than by chance. Where the atoms' sizes differ much, that shell can miss the longer bonds, and since the parameters are normalised by the overall composition they can then pass their usual bounds. An ordering's symmetry copies count as arrangements here. A random arrangement's entropy is 0.050 k per atom.
100 K: E +4.2, F +4.2, S 0.000, C 0.000, lowest 100%, α 1.00
200 K: E +4.2, F +4.2, S 0.000, C 0.000, lowest 100%, α 1.00
300 K: E +4.2, F +4.2, S 0.000, C 0.000, lowest 100%, α 1.00
450 K: E +4.2, F +4.2, S 0.000, C 0.000, lowest 100%, α 1.00
600 K: E +4.2, F +4.2, S 0.000, C 0.000, lowest 100%, α 1.00
750 K: E +4.2, F +4.2, S 0.000, C 0.000, lowest 100%, α 1.00
900 K: E +4.2, F +4.2, S 0.000, C 0.000, lowest 100%, α 1.00
1050 K: E +4.3, F +4.2, S 0.000, C 0.001, lowest 100%, α 1.00
1200 K: E +4.3, F +4.2, S 0.000, C 0.002, lowest 100%, α 1.00
1500 K: E +4.4, F +4.2, S 0.001, C 0.007, lowest 99%, α 0.99
1800 K: E +4.6, F +4.2, S 0.003, C 0.013, lowest 98%, α 0.97; 1.6% has left the framework

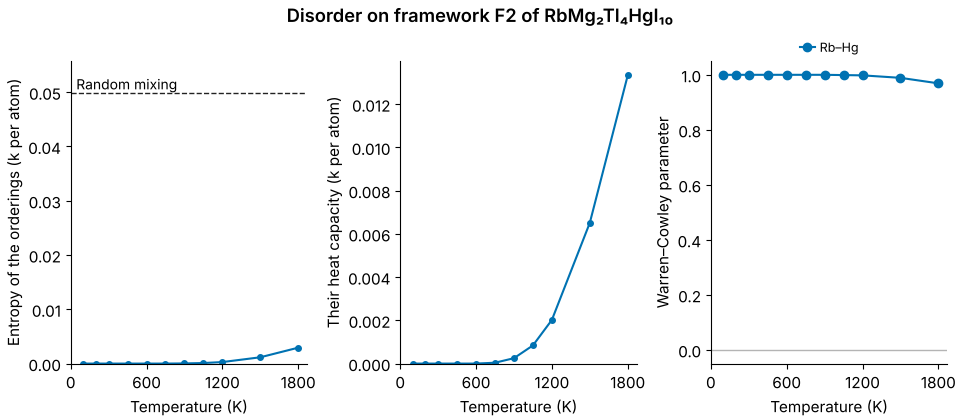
The orderings of framework F2 in equilibrium, without vibrations. Their entropy is 0.000 k per atom at 300 K and 0.000 at 900 K, against 0.050 for random mixing. A negative Warren–Cowley parameter means that unlike neighbours are commoner than by chance.

The lowest ordering of F2:
P1; a 4.447, b 13.632, c 22.087, α 94.4, β 90.2, γ 90.3
Rb 0.992 0.900 0.600
Rb 0.991 0.530 0.693
Mg 0.494 0.723 0.863
Mg 0.502 0.194 0.657
Mg 0.505 0.287 0.156
Mg 0.499 0.808 0.354
Tl 0.000 0.892 0.031
Tl 0.999 0.132 0.986
Tl 0.000 0.107 0.421
Tl 0.008 0.474 0.315
Tl 0.000 0.965 0.200
Tl 0.999 0.606 0.113
Tl 0.998 0.047 0.824
Tl 0.998 0.419 0.915
Hg 0.823 0.427 0.480
Hg 0.179 0.569 0.517
I 0.500 0.309 0.399
I 0.500 0.791 0.121
I 0.482 0.689 0.603
I 0.498 0.231 0.893
I 0.997 0.742 0.273
I 0.502 0.004 0.315
I 0.503 0.489 0.201
I 0.008 0.239 0.235
I 0.004 0.258 0.728
I 0.496 0.007 0.712
I 0.494 0.520 0.819
I 0.992 0.771 0.783
I 0.004 0.864 0.440
I 0.507 0.619 0.403
I 0.501 0.091 0.101
I 0.001 0.342 0.068
I 0.503 0.088 0.544
I 0.494 0.376 0.598
I 0.497 0.923 0.916
I 0.996 0.676 0.952
Rb has 7 or 8 I at 3.54–3.85 Å; Mg has 5 or 6 I at 2.78–3.08 Å; Tl has 6 to 8 I at 3.27–3.86 Å; Hg has 2 I at 2.71–3.12 Å.
Volume 37.08 Å³/atom. Energy +4.2 meV/atom.

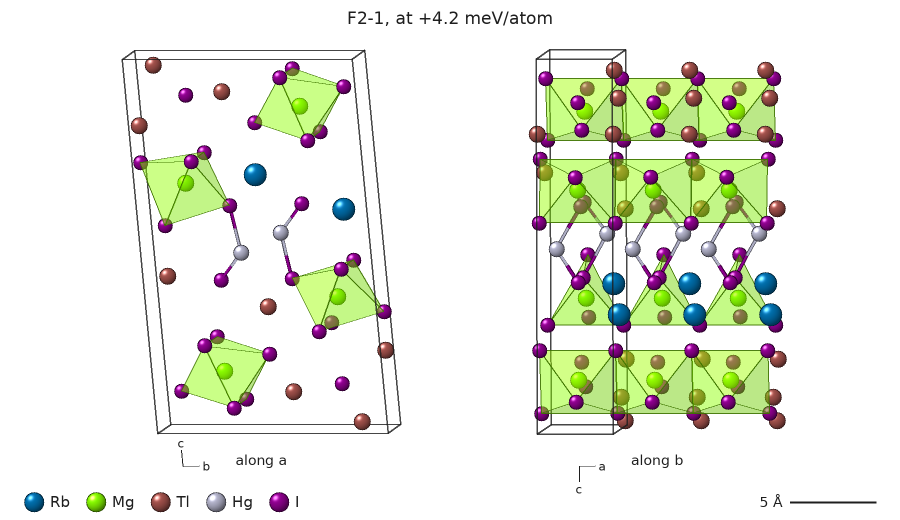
F2-1, at +4.2 meV/atom, seen along a (left) and along b (right), with its conventional cell outlined. Polyhedra are drawn round Mg, and the bonds of Rb and Tl are left out.

The special quasirandom structure of F2, relaxed:
P1; a 4.394, b 13.540, c 22.698, α 89.8, β 89.0, γ 89.5
Rb 0.999 0.433 0.307
Rb 0.021 0.604 0.519
Mg 0.492 0.269 0.137
Mg 0.453 0.762 0.332
Mg 0.509 0.739 0.847
Mg 0.535 0.237 0.645
Tl 0.002 0.125 0.968
Tl 0.995 0.879 0.010
Tl 0.026 0.920 0.609
Tl 0.022 0.557 0.687
Tl 0.013 0.073 0.805
Tl 0.004 0.425 0.892
Tl 0.987 0.937 0.169
Tl 0.998 0.580 0.088
Hg 0.107 0.038 0.382
Hg 0.095 0.355 0.461
I 0.522 0.731 0.614
I 0.507 0.238 0.882
I 0.620 0.158 0.411
I 0.490 0.767 0.105
I 0.022 0.297 0.726
I 0.524 0.039 0.698
I 0.512 0.542 0.803
I 0.014 0.796 0.772
I 0.968 0.711 0.258
I 0.468 0.961 0.286
I 0.494 0.464 0.183
I 0.987 0.207 0.216
I 0.050 0.170 0.567
I 0.534 0.428 0.591
I 0.505 0.931 0.901
I 0.004 0.675 0.936
I 0.028 0.844 0.426
I 0.511 0.587 0.395
I 0.492 0.075 0.085
I 0.996 0.327 0.051
Rb has 6 or 7 I at 3.51–3.91 Å; Mg has 5 or 6 I at 2.78–3.11 Å; Tl has 5 to 8 I at 3.24–3.87 Å; Hg has 4 or 6 I at 2.75–3.93 Å (uncounted ones from 3.75).
Volume 37.50 Å³/atom. Energy +26.3 meV/atom.

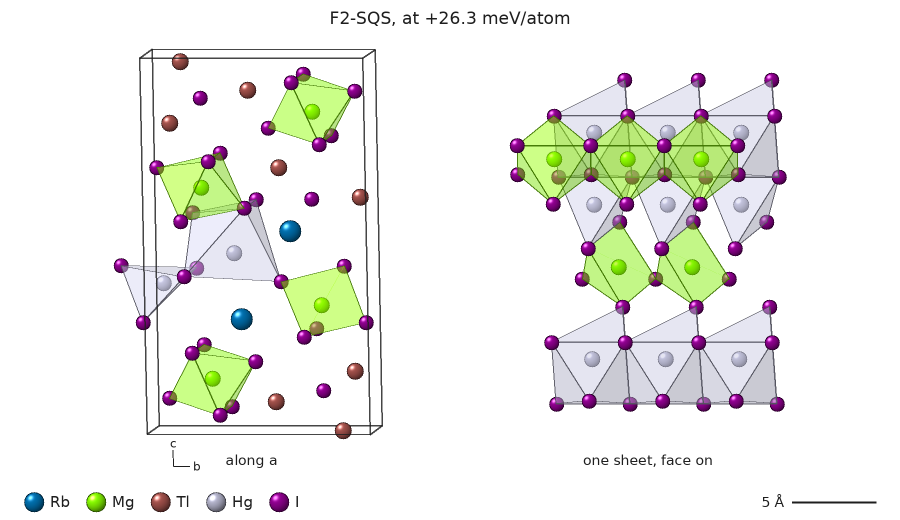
F2-SQS, at +26.3 meV/atom, seen along a (left) and as one sheet, face on (right), with its conventional cell outlined. Polyhedra are drawn round Mg and Hg, and the bonds of Rb and Tl are left out.

## Framework F3

Framework F3 was taken from state S19. In its cell of 36 atoms, Rb, Hg and Tl share sites, which gives 2970 arrangements. With the shared sites taken as alike it has space group P1, and 1 symmetry operations map the cell on itself. 547 distinct ones were relaxed. A lattice cluster expansion proposed most of them, by importance sampling, but every energy is the potential's own. In 173 the atoms left the framework as they relaxed.

At 300 K, kT = 0.02585 eV. For F3, the 10 largest terms g exp(−ΔE/kT), with ΔE in eV for the cell of 36 atoms above its lowest ordering, and g the number of arrangements that an ordering stands for:
1 × exp(−0.0000/0.02585) = 1
1 × exp(−0.0692/0.02585) = 0.06881
1 × exp(−0.0811/0.02585) = 0.04334
1 × exp(−0.0900/0.02585) = 0.03081
1 × exp(−0.0918/0.02585) = 0.0287
1 × exp(−0.1514/0.02585) = 0.002864
1 × exp(−0.1791/0.02585) = 0.0009801
1 × exp(−0.1796/0.02585) = 0.0009598
1 × exp(−0.1823/0.02585) = 0.0008646
1 × exp(−0.1838/0.02585) = 0.0008178
The other 537 orderings add 0.004384.
Z = 1.183, so F = −kT ln Z = -0.0043 eV for the cell, or -0.12 meV/atom. The mean ΔE is 0.0132 eV, so S = ln Z + ⟨ΔE⟩/kT = 0.168 + 0.512 = 0.680 k for the cell, against ln 2970 = 7.996 k for a random arrangement.

At 900 K, kT = 0.07756 eV. For F3, the 10 largest terms g exp(−ΔE/kT), with ΔE in eV for the cell of 36 atoms above its lowest ordering, and g the number of arrangements that an ordering stands for:
1 × exp(−0.0000/0.07756) = 1
1 × exp(−0.0692/0.07756) = 0.4098
1 × exp(−0.0811/0.07756) = 0.3512
1 × exp(−0.0900/0.07756) = 0.3135
1 × exp(−0.0918/0.07756) = 0.3062
1 × exp(−0.1514/0.07756) = 0.142
1 × exp(−0.1791/0.07756) = 0.09933
1 × exp(−0.1796/0.07756) = 0.09864
1 × exp(−0.1823/0.07756) = 0.09527
1 × exp(−0.1838/0.07756) = 0.09351
The other 537 orderings add 1.127.
Z = 4.037, so F = −kT ln Z = -0.1082 eV for the cell, or -3.01 meV/atom. The mean ΔE is 0.1180 eV, so S = ln Z + ⟨ΔE⟩/kT = 1.395 + 1.522 = 2.917 k for the cell, against ln 2970 = 7.996 k for a random arrangement.

For F3 against temperature: the mean energy and the free energy of the arrangements (meV/atom above the lowest state, without vibrations), their entropy and heat capacity (k per atom), the lowest ordering's share, and the Warren–Cowley parameters of nearest shared sites (Rb-Hg, Rb-Tl, Hg-Tl), which are negative where unlike neighbours are commoner than by chance. Where the atoms' sizes differ much, that shell can miss the longer bonds, and since the parameters are normalised by the overall composition they can then pass their usual bounds. An ordering's symmetry copies count as arrangements here. A random arrangement's entropy is 0.222 k per atom.
100 K: E +4.7, F +4.7, S 0.000, C 0.001, lowest 100%, α 1.00 1.00 1.00
200 K: E +4.7, F +4.6, S 0.006, C 0.021, lowest 96%, α 1.00 1.00 1.00
300 K: E +5.0, F +4.5, S 0.019, C 0.044, lowest 85%, α 1.00 1.00 1.00
450 K: E +5.7, F +4.1, S 0.041, C 0.062, lowest 62%, α 1.00 1.00 1.00
600 K: E +6.6, F +3.5, S 0.059, C 0.062, lowest 45%, α 0.99 1.00 1.00
750 K: E +7.3, F +2.6, S 0.072, C 0.054, lowest 33%, α 0.96 1.00 1.00
900 K: E +7.9, F +1.7, S 0.081, C 0.044, lowest 25%, α 0.92 1.00 1.00
1050 K: E +8.5, F +0.6, S 0.087, C 0.037, lowest 20%, α 0.87 1.00 1.00
1200 K: E +8.9, F -0.6, S 0.092, C 0.031, lowest 16%, α 0.81 1.00 1.00; 1.1% has left the framework
1500 K: E +9.6, F -3.1, S 0.098, C 0.026, lowest 12%, α 0.69 1.00 0.99; 2.0% has left the framework
1800 K: E +10.3, F -5.7, S 0.103, C 0.030, lowest 9.1%, α 0.57 1.00 0.98; 3.0% has left the framework; 1.5% rests on samples worth 3 independent ones

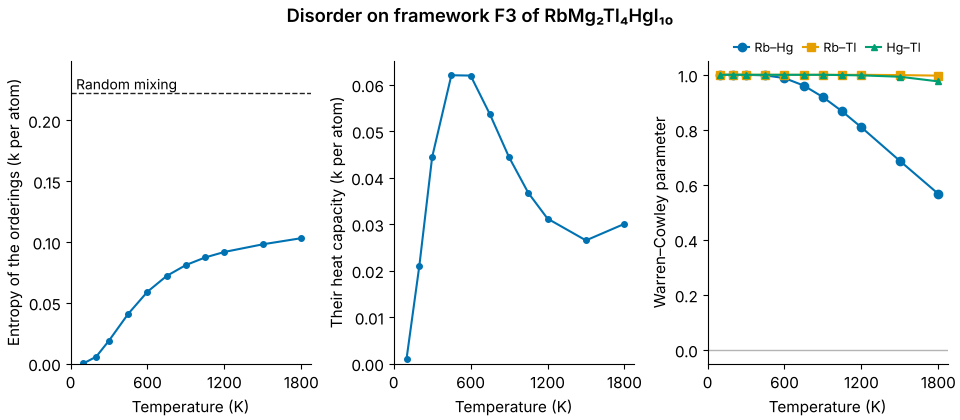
The orderings of framework F3 in equilibrium, without vibrations. Their entropy is 0.019 k per atom at 300 K and 0.081 at 900 K, against 0.222 for random mixing. A negative Warren–Cowley parameter means that unlike neighbours are commoner than by chance.

The lowest ordering of F3:
P1; a 10.503, b 10.516, c 12.694, α 89.8, β 89.6, γ 76.8
Rb 0.740 0.241 0.508
Rb 0.250 0.722 0.511
Mg 0.992 0.990 0.773
Mg 0.994 0.985 0.258
Mg 0.495 0.478 0.785
Mg 0.447 0.432 0.155
Tl 0.595 0.867 0.278
Tl 0.387 0.080 0.750
Tl 0.881 0.584 0.283
Tl 0.096 0.378 0.753
Tl 0.775 0.225 0.019
Tl 0.731 0.719 0.605
Tl 0.740 0.736 0.894
Tl 0.251 0.231 0.392
Hg 0.312 0.819 0.019
Hg 0.148 0.671 0.016
I 0.092 0.106 0.932
I 0.559 0.208 0.254
I 0.435 0.740 0.762
I 0.891 0.881 0.425
I 0.998 0.480 0.515
I 0.992 0.499 0.012
I 0.499 0.990 0.516
I 0.488 0.970 0.014
I 0.257 0.923 0.273
I 0.726 0.050 0.779
I 0.229 0.535 0.265
I 0.759 0.423 0.775
I 0.941 0.249 0.256
I 0.393 0.376 0.618
I 0.614 0.579 0.097
I 0.047 0.726 0.758
I 0.390 0.359 0.947
I 0.598 0.586 0.422
I 0.872 0.894 0.096
I 0.098 0.089 0.603
Rb has 10 I at 3.69–4.25 Å; Mg has 4 I at 2.68–2.84 Å; Tl has 6 to 9 I at 3.21–4.08 Å (uncounted ones from 3.87); Hg has 1 I at 2.69–2.70 Å.
Volume 37.91 Å³/atom. Energy +4.7 meV/atom.

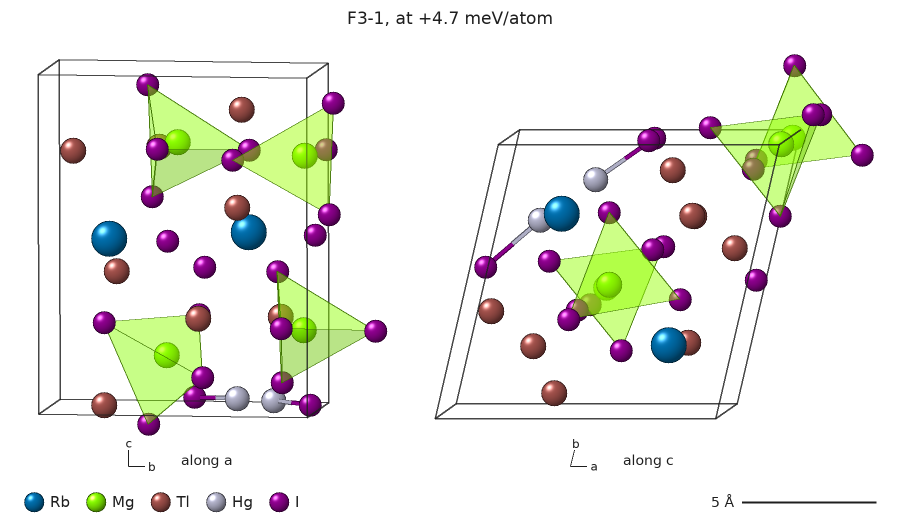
F3-1, at +4.7 meV/atom, seen along a (left) and along c (right), with its conventional cell outlined. Polyhedra are drawn round Mg, and the bonds of Rb and Tl are left out.

The special quasirandom structure of F3, relaxed:
P1; a 10.421, b 10.965, c 12.949, α 87.9, β 89.7, γ 73.3
Rb 0.270 0.728 0.498
Rb 0.119 0.392 0.718
Mg 0.037 0.030 0.258
Mg 0.023 0.013 0.727
Mg 0.515 0.490 0.215
Mg 0.545 0.558 0.841
Tl 0.742 0.289 0.482
Tl 0.157 0.667 0.959
Tl 0.336 0.866 0.033
Tl 0.455 0.083 0.752
Tl 0.681 0.889 0.254
Tl 0.766 0.210 0.999
Tl 0.268 0.279 0.376
Tl 0.243 0.274 0.089
Hg 0.887 0.632 0.206
Hg 0.798 0.713 0.566
I 0.950 0.927 0.092
I 0.748 0.504 0.703
I 0.244 0.564 0.214
I 0.163 0.096 0.575
I 0.579 0.909 0.536
I 0.556 0.011 0.001
I 0.003 0.543 0.472
I 0.994 0.474 0.967
I 0.004 0.768 0.722
I 0.955 0.287 0.237
I 0.383 0.783 0.772
I 0.578 0.233 0.246
I 0.760 0.142 0.737
I 0.600 0.595 0.374
I 0.411 0.384 0.886
I 0.309 0.963 0.280
I 0.615 0.591 0.044
I 0.421 0.361 0.564
I 0.131 0.109 0.890
I 0.915 0.947 0.417
Rb has 8 or 10 I at 3.53–4.28 Å; Mg has 4 I at 2.68–2.79 Å; Tl has 5 to 8 I at 3.07–3.91 Å (uncounted ones from 3.80); Hg has 4 or 7 I at 2.66–3.80 Å (uncounted ones from 3.63).
Volume 39.34 Å³/atom. Energy +45.0 meV/atom.

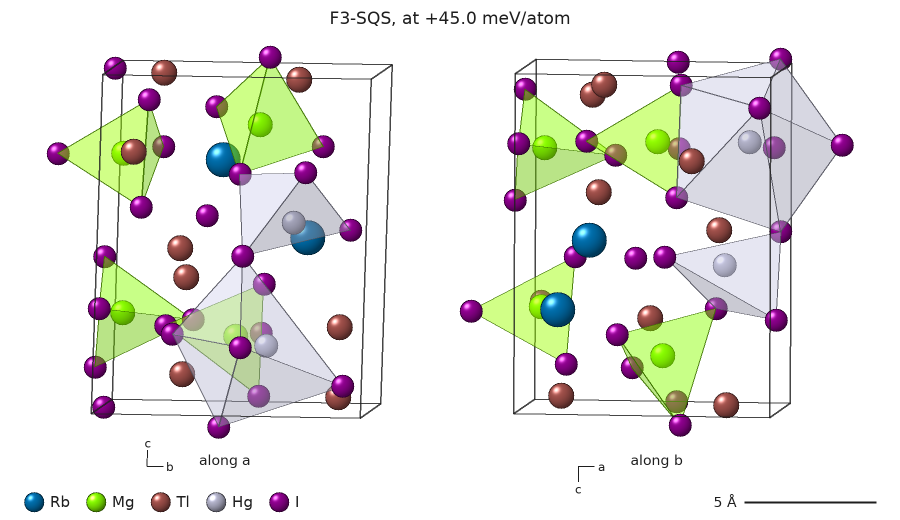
F3-SQS, at +45.0 meV/atom, seen along a (left) and along b (right), with its conventional cell outlined. Polyhedra are drawn round Mg and Hg, and the bonds of Rb and Tl are left out.

## Framework F4

Framework F4 was taken from state S2636. In its cell of 36 atoms, Rb and Hg share sites, which gives 6 arrangements. With the shared sites taken as alike it has space group P1, and 1 symmetry operations map the cell on itself. Symmetry leaves 6 distinct ones, and all were relaxed. In 5 the atoms left the framework as they relaxed.

At 300 K, kT = 0.02585 eV. For F4, the 6 largest terms g exp(−ΔE/kT), with ΔE in eV for the cell of 36 atoms above its lowest ordering, and g the number of arrangements that an ordering stands for:
1 × exp(−0.0000/0.02585) = 1
1 × exp(−0.4919/0.02585) = 5.45e-09
1 × exp(−0.5225/0.02585) = 1.671e-09
1 × exp(−0.5854/0.02585) = 1.467e-10
1 × exp(−0.6174/0.02585) = 4.242e-11
1 × exp(−1.2475/0.02585) = 1.104e-21
Z = 1, so F = −kT ln Z = 0.0000 eV for the cell, or 0.00 meV/atom. The mean ΔE is 0.0000 eV, so S = ln Z + ⟨ΔE⟩/kT = 0.000 + 0.000 = 0.000 k for the cell, against ln 6 = 1.792 k for a random arrangement.

At 900 K, kT = 0.07756 eV. For F4, the 6 largest terms g exp(−ΔE/kT), with ΔE in eV for the cell of 36 atoms above its lowest ordering, and g the number of arrangements that an ordering stands for:
1 × exp(−0.0000/0.07756) = 1
1 × exp(−0.4919/0.07756) = 0.00176
1 × exp(−0.5225/0.07756) = 0.001187
1 × exp(−0.5854/0.07756) = 0.0005274
1 × exp(−0.6174/0.07756) = 0.0003487
1 × exp(−1.2475/0.07756) = 1.033e-07
Z = 1.004, so F = −kT ln Z = -0.0003 eV for the cell, or -0.01 meV/atom. The mean ΔE is 0.0020 eV, so S = ln Z + ⟨ΔE⟩/kT = 0.004 + 0.026 = 0.030 k for the cell, against ln 6 = 1.792 k for a random arrangement.

For F4 against temperature: the mean energy and the free energy of the arrangements (meV/atom above the lowest state, without vibrations), their entropy and heat capacity (k per atom), the lowest ordering's share, and the Warren–Cowley parameters of nearest shared sites (Rb-Hg), which are negative where unlike neighbours are commoner than by chance. Where the atoms' sizes differ much, that shell can miss the longer bonds, and since the parameters are normalised by the overall composition they can then pass their usual bounds. An ordering's symmetry copies count as arrangements here. A random arrangement's entropy is 0.050 k per atom.
100 K: E +59.9, F +59.9, S 0.000, C 0.000, lowest 100%, α 1.00
200 K: E +59.9, F +59.9, S 0.000, C 0.000, lowest 100%, α 1.00
300 K: E +59.9, F +59.9, S 0.000, C 0.000, lowest 100%, α 1.00
450 K: E +59.9, F +59.9, S 0.000, C 0.000, lowest 100%, α 1.00
600 K: E +59.9, F +59.9, S 0.000, C 0.000, lowest 100%, α 1.00
750 K: E +59.9, F +59.9, S 0.000, C 0.002, lowest 100%, α 1.00
900 K: E +60.0, F +59.9, S 0.001, C 0.005, lowest 100%, α 1.00
1050 K: E +60.1, F +59.9, S 0.002, C 0.009, lowest 99%, α 0.99; 1.0% has left the framework
1200 K: E +60.2, F +59.9, S 0.004, C 0.015, lowest 98%, α 0.98; 2.1% has left the framework
1500 K: E +60.8, F +59.7, S 0.008, C 0.025, lowest 94%, α 0.96; 5.6% has left the framework
1800 K: E +61.5, F +59.4, S 0.013, C 0.032, lowest 89%, α 0.92; 11% has left the framework

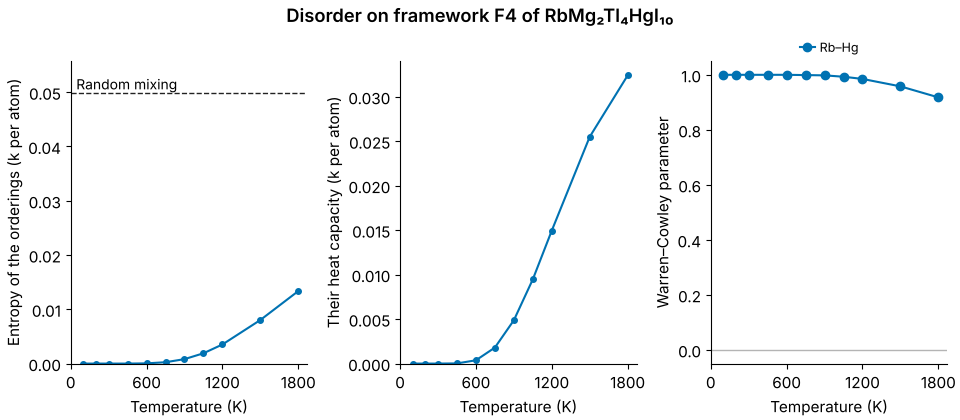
The orderings of framework F4 in equilibrium, without vibrations. Their entropy is 0.000 k per atom at 300 K and 0.001 at 900 K, against 0.050 for random mixing. A negative Warren–Cowley parameter means that unlike neighbours are commoner than by chance.

The lowest ordering of F4:
P1; a 5.692, b 11.437, c 22.500, α 91.8, β 97.3, γ 90.1
Rb 0.231 0.951 0.751
Rb 0.730 0.443 0.751
Mg 0.870 0.569 0.025
Mg 0.591 0.504 0.474
Mg 0.622 0.953 0.530
Mg 0.828 0.989 0.949
Tl 0.313 0.297 0.917
Tl 0.156 0.695 0.601
Tl 0.302 0.704 0.890
Tl 0.446 0.359 0.168
Tl 0.156 0.281 0.596
Tl 0.037 0.841 0.367
Tl 0.052 0.219 0.393
Tl 0.421 0.776 0.136
Hg 0.690 0.058 0.230
Hg 0.013 0.575 0.319
I 0.389 0.070 0.124
I 0.616 0.195 0.516
I 0.679 0.883 0.646
I 0.958 0.853 0.219
I 0.654 0.511 0.600
I 0.535 0.393 0.363
I 0.775 0.865 0.839
I 0.114 0.968 0.515
I 0.870 0.815 0.035
I 0.095 0.478 0.482
I 0.371 0.517 0.028
I 0.983 0.256 0.247
I 0.933 0.537 0.147
I 0.809 0.520 0.903
I 0.323 0.001 0.937
I 0.530 0.026 0.342
I 0.854 0.216 0.995
I 0.227 0.637 0.745
I 0.230 0.255 0.753
I 0.582 0.746 0.452
Rb has 6 I at 3.47–3.75 Å; Mg has 5 I at 2.72–2.91 Å; Tl has 6 to 8 I at 3.30–3.99 Å (uncounted ones from 4.01); Hg has 4 or 6 I at 2.75–3.95 Å.
Volume 40.34 Å³/atom. Energy +59.9 meV/atom.

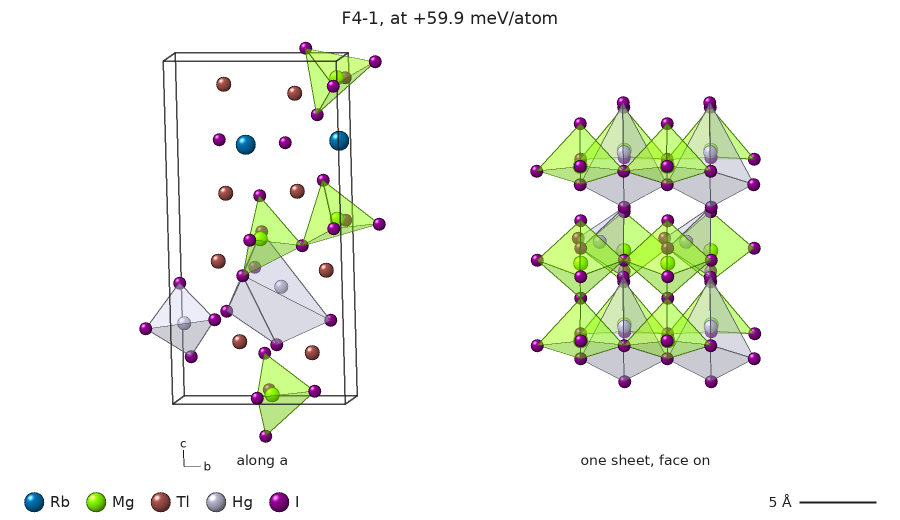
F4-1, at +59.9 meV/atom, seen along a (left) and as one sheet, face on (right), with its conventional cell outlined. Polyhedra are drawn round Mg and Hg, and the bonds of Rb and Tl are left out.

The special quasirandom structure of F4, relaxed:
P1; a 5.790, b 11.267, c 22.355, α 83.4, β 83.4, γ 89.8
Rb 0.737 0.555 0.229
Rb 0.006 0.502 0.714
Mg 0.845 0.354 0.986
Mg 0.611 0.582 0.509
Mg 0.637 0.105 0.472
Mg 0.813 0.938 0.053
Tl 0.288 0.555 0.112
Tl 0.169 0.361 0.386
Tl 0.275 0.153 0.140
Tl 0.368 0.679 0.943
Tl 0.176 0.769 0.366
Tl 0.063 0.210 0.611
Tl 0.064 0.823 0.584
Tl 0.398 0.232 0.861
Hg 0.212 0.038 0.296
Hg 0.709 0.964 0.751
I 0.406 0.944 0.854
I 0.633 0.852 0.473
I 0.685 0.202 0.356
I 0.933 0.194 0.766
I 0.667 0.575 0.383
I 0.551 0.620 0.632
I 0.763 0.994 0.167
I 0.131 0.085 0.484
I 0.860 0.125 0.951
I 0.109 0.563 0.514
I 0.341 0.366 0.993
I 0.057 0.802 0.737
I 0.890 0.506 0.879
I 0.790 0.359 0.109
I 0.320 0.928 0.038
I 0.573 0.012 0.633
I 0.825 0.697 0.032
I 0.234 0.362 0.240
I 0.238 0.736 0.224
I 0.604 0.317 0.534
Rb has 5 or 6 I at 3.46–3.67 Å; Mg has 5 or 6 I at 2.68–3.05 Å; Tl has 4 to 9 I at 3.22–3.98 Å (uncounted ones from 3.91); Hg has 4 or 7 I at 2.71–4.27 Å (uncounted ones from 4.26).
Volume 39.98 Å³/atom. Energy +76.0 meV/atom.

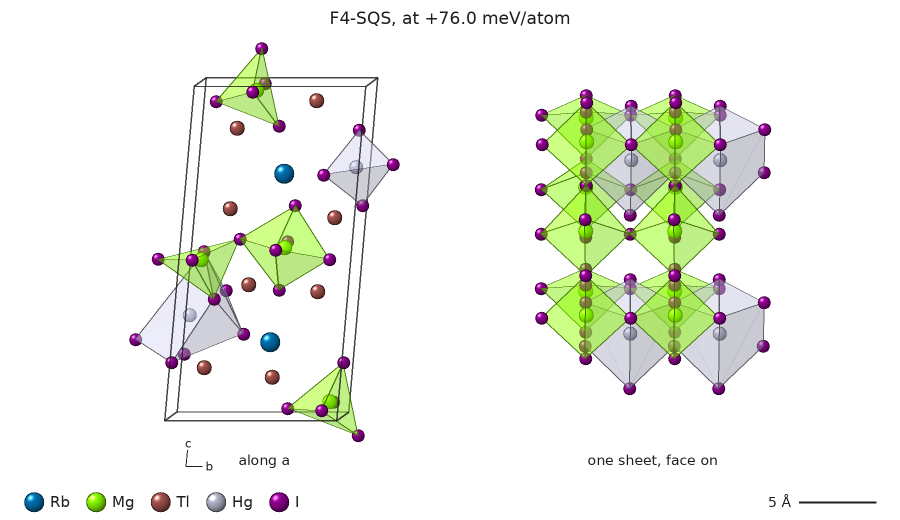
F4-SQS, at +76.0 meV/atom, seen along a (left) and as one sheet, face on (right), with its conventional cell outlined. Polyhedra are drawn round Mg and Hg, and the bonds of Rb and Tl are left out.

## Competing phases

358 phases of these elements were relaxed in the same potential. They are known or predicted structures, some with an element swapped. The lowest mixture of them with the composition RbMg2Tl4HgI10, by shares of the atoms, with formation energies in eV per atom:
0.0833 of MgI2 (P-3m1), -1.2703
0.3056 of Tl4HgI6 (P4/mnc), -0.5844
0.0278 of Hg (C2), -0.0108
0.3056 of MgTl4I6 (P4/mnc), -0.8178
0.2778 of RbMgI3 (Pnma), -1.4594
The mixture's formation energy is -0.9400 and that of the lowest state of RbMg2Tl4HgI10 is -0.9150 eV per atom, so the crystal lies 25.0 meV/atom above the mixture at 0 K, without zero-point energy. At 0 K in this potential, RbMg2Tl4HgI10 is unstable against decomposition into MgI2, Tl4HgI6, Hg, MgTl4I6 and RbMgI3. A competing phase that the list lacks would raise that height.

Other phases, with the space group that each started in, its formation energy in eV per atom and its height in meV per atom above that mixture's plane:
Hg (P-1) -0.010, 0
MgI2 (R-3m) -1.269, +2
MgTlI3 (Pnma) -1.018, +3
TlI (Cmcm) -0.641, +7
HgI (I4/mmm) -0.304, +9
TlI (Pm-3m) -0.634, +15
Rb2MgI4 (P21/m) -1.526, +15
Hg (I4/mmm) 0.004, +15
Rb4MgI6 (R-3c) -1.598, +16
Tl3Hg2I7 (Pbam) -0.515, +17
RbMgI3 (P63/mmc) -1.443, +17
Hg (P6/mmm) 0.006, +17
Rb2HgI4 (P21) -1.153, +20
Rb2HgI4 (P21/m) -1.153, +20
Tl2HgI4 (P21) -0.527, +21
Rb3MgI5 (I4/mcm) -1.564, +21
Rb4HgI6 (P4/mnc) -1.359, +22
RbMgI3 (Cmcm) -1.437, +22
RbI (Fm-3m) -1.721, +22
TlI (Fm-3m) -0.625, +23
Hg17I (C2/m) -0.020, +24
Hg11I (I41/amd) -0.034, +27
RbHgI3 (P21/c) -0.919, +27
Hg12I (P-1) -0.030, +28
Rb2Hg3I8 (Cm) -0.794, +29
Rb5TlI6 (C2/m) -1.532, +29
Rb4TlI5 (Immm) -1.495, +29
RbTl4I5 (Immm) -0.837, +30
RbTl5I6 (C2/m) -0.801, +30
Rb3TlI4 (I4/mmm) -1.438, +31
MgI2 (Pnma) -1.239, +31
Rb3Tl2I5 (C2/m) -1.272, +33
RbTl2I3 (Immm) -0.980, +33
TlHgI3 (P21/c) -0.475, +33
RbTl3I4 (Cmmm) -0.889, +33
Rb2TlI3 (C2/m) -1.345, +33
RbTlI2 (P4/mmm) -1.162, +34
Rb3HgI5 (I4/mcm) -1.265, +36
MgTl2I4 (P21) -0.879, +36
RbI (Pm-3m) -1.703, +40
TlHgI3 (Pnma) -0.466, +41
HgI2 (P42/nmc) -0.369, +45
RbI (P63/mmc) -1.698, +45
HgI2 (I41/amd) -0.368, +46
Rb2MgI4 (I4/mmm) -1.494, +46
HgI2 (P42/nmc) -0.367, +47
RbMgI3 (P63/mmc) -1.412, +48
TlHg15 (P4/mmm) -0.003, +49
Hg3I4 (C2/m) -0.307, +50
HgI2 (Cmc21) -0.363, +51
Hg2I3 (C2/m) -0.319, +54
TlHg15 (P-6m2) 0.002, +55
Hg5I2 (C2/m) -0.128, +56
TlHg11 (Immm) -0.008, +59
TlHgI (P4/nmm) -0.377, +59
TlHg11 (P6/mmm) -0.006, +61
TlHg10 (C2/m) -0.011, +61
Hg4I (C2) -0.070, +61
Mg3Tl5I12 (P-62m) -0.865, +62
Rb2Tl3I5 (C2/m) -1.022, +64
Hg17I2 (R-3m) -0.010, +64
TlHg2I (Cmcm) -0.265, +65
Tl2Hg3I8 (C2/m) -0.420, +66
TlHg5I11 (C2/m) -0.375, +67
TlHg8 (I4/mmm) -0.012, +73
Hg3I (P-1) -0.088, +74
Hg6I (P4/nbm) -0.023, +75
Hg3I2 (Fdd2) -0.171, +82
MgI2 (Ibam) -1.187, +83
TlHg7 (Fm-3m) -0.009, +85
Hg13I3 (Amm2) -0.038, +87
Hg6I5 (P-1) -0.198, +88
Tl2Hg17 (R-3m) 0.008, +89
Hg7I (I4/mmm) 0.008, +94
Hg5I (Cmmm) -0.013, +99
Hg13I2 (R-3m) 0.007, +99
TlHg5 (Pmmn) -0.014, +108
Tl5I6 (C2/m) -0.523, +122
TlHg6 (P4/mmm) 0.018, +124
Tl2Hg13 (R-3m) 0.025, +126
RbHg11 (Pm-3m) -0.117, +132
MgHg15 (P-6m2) -0.027, +144
Tl2Hg7 (P-31m) -0.012, +148
RbHg13 (Fm-3c) -0.064, +151
Tl2I3 (I41/amd) -0.489, +152
MgHg12 (Im-3) -0.056, +153
TlHg3 (Pm-3m) -0.019, +160
TlHg3 (P63/mmc) -0.016, +162
Tl3Hg8 (C2/m) -0.021, +172
Rb2TlHgI6 (Fm-3m) -0.840, +173
TlHg3 (C222) 0.000, +178
TlI2 (R3c) -0.446, +191
TlI2 (Pnna) -0.444, +193
Tl3Hg7 (C2/m) -0.016, +195
Rb2Hg17 (R-3m) -0.116, +196
HgI3 (C2) -0.264, +201
TlHg2 (Immm) -0.024, +210
TlI2 (I41/a) -0.426, +212
RbTlI3 (Pm-3m) -0.858, +222
TlHgI5 (P-1) -0.306, +232
RbHg8 (I4/mmm) -0.093, +235
Tl3Hg5 (P4/mmm) -0.021, +240
Tl3Hg5 (Cmmm) -0.016, +246
MgHg8 (I4/mmm) -0.047, +249
MgHg7 (C2/m) -0.081, +251
RbHg6 (Pnma) -0.167, +252
TlI2 (P21/c) -0.380, +257
Tl2Hg3 (I4/mmm) -0.020, +258
Tl5Hg7 (C2/m) -0.016, +274
Tl3Hg4 (Immm) -0.019, +279
RbHg7 (P-6m2) -0.082, +286
MgHg6 (Cmcm) -0.088, +289
Tl2Hg3 (Cmce) 0.013, +292
RbI3 (Pnma) -0.887, +292
Tl9Hg11 (Cm) -0.018, +294
MgHg6 (Pnma) -0.079, +299
TlI3 (Pnma) -0.331, +301
Tl4Hg5 (P63/mcm) 0.000, +308
Tl6Hg7 (R-3m) -0.009, +311
Rb6I5 (C2/m) -1.526, +320
RbHg5 (P6/mmm) -0.165, +322
Tl5Hg6 (C2/m) 0.010, +325
TlI3 (P21/c) -0.305, +327
TlHg (Pm-3m) -0.016, +330
MgHg5 (C2/m) -0.100, +339
TlHg (R-3m) -0.003, +343
MgHg5 (P-62m) -0.094, +344
MgHg5 (Amm2) -0.089, +350
MgHg5 (R32) -0.088, +351
Rb7Hg31 (P-6m2) -0.184, +354
RbHg5 (Cmmm) -0.130, +358
RbI4 (P21/c) -0.705, +362
Tl5Hg4 (P63/mcm) -0.006, +377
Tl4Hg3 (C2/m) -0.013, +380
TlI3 (C2/m) -0.251, +381
Tl7Hg5 (C2/m) -0.017, +384
Tl6Hg5 (C2/m) 0.010, +386
RbHg4 (I4/mmm) -0.193, +390
Rb5Hg19 (I4/m) -0.214, +392
TlI4 (P1) -0.236, +393
Mg3Hg13 (Amm2) -0.097, +396
Tl3Hg2 (P4/mmm) -0.012, +400
Rb3Hg13 (Amm2) -0.143, +404
MgHg4 (C2/m) -0.120, +405
Rb3Hg11 (Immm) -0.213, +410
Tl3Hg2 (P-3m1) 0.001, +413
Tl5Hg3 (P4/mmm) -0.012, +417
Rb2Hg7 (P-3m1) -0.218, +428
Tl2Hg (Cmcm) -0.010, +447
Tl7Hg4 (P-6m2) 0.012, +448
Mg2Hg7 (P-3m1) -0.125, +456
Rb4I3 (R-3m) -1.446, +458
Rb3I16 (P1) -0.511, +461
Tl7Hg3 (C2/m) -0.005, +474
HgI7 (P-1) -0.063, +478
Tl5Hg2 (C2/m) -0.011, +478
Tl5Hg2 (C2/c) -0.004, +485
Tl8Hg3 (C2/m) -0.010, +488
MgHg3 (Pmmn) -0.158, +495
TlI7 (P-1) -0.117, +507
MgHg3 (Pnma) -0.143, +510
Rb2TlHg6 (P-3m1) -0.207, +514
Tl3Hg (Pm-3m) 0.001, +514
MgHg3 (Imm2) -0.137, +516
MgHg3 (P63/mmc) -0.134, +518
Rb3Tl2Hg9 (Immm) -0.197, +522
Tl7Hg2 (P-3m1) -0.005, +526
RbHg3 (P63/mmc) -0.197, +529
Tl4Hg (I4/m) -0.008, +538
Tl13Hg3 (Amm2) -0.004, +551
RbHg3 (I4/mmm) -0.167, +559
Tl5Hg (Cmmm) -0.005, +563
Tl5Hg (P4/mmm) -0.005, +564
RbHg3 (Pm-3m) -0.156, +570
Tl17Hg3 (Cm) -0.005, +575
Rb3Tl3Hg8 (Immm) -0.189, +578
Rb3Hg8 (Immm) -0.211, +580
Tl6Hg (R-3) -0.002, +583
Tl13Hg2 (P-1) -0.005, +586
Tl8Hg (I4/mmm) -0.002, +604
Rb2Hg5 (C2/m) -0.221, +607
Tl9Hg (P4/mmm) -0.003, +610
I2 (Cmce) 0.000, +616
Tl11Hg (Immm) -0.002, +623
Mg3Hg7 (P63mc) -0.150, +631
Tl15Hg (P4/mmm) -0.001, +637
MgHg2 (C2/c) -0.225, +642
MgHg2 (I4/mmm) -0.224, +643
MgHg2 (C2/m) -0.204, +663
Tl (P63/mmc) 0.000, +680
Tl (Im-3m) 0.000, +680
Tl (Fm-3m) 0.002, +683
Tl (P63/mmc) 0.003, +683
RbTl4Hg2 (Cmmm) -0.110, +692
RbHg2 (Imma) -0.257, +707
RbHg2 (P6/mmm) -0.233, +731
I2 (Immm) 0.119, +735
Mg3Hg5 (P4/mmm) -0.230, +744
I2 (I4/mmm) 0.141, +758
RbTl12 (I4/mmm) -0.011, +838
Rb3Hg5 (Cmcm) -0.244, +839
RbTl11 (P6/mmm) -0.020, +843
Mg2Hg3 (P-3m1) -0.193, +845
RbTl3Hg (I4mm) -0.106, +878
Mg3Hg4 (R-3m) -0.225, +886
RbTl8 (I4/mmm) -0.034, +890
MgTl8 (I4/mmm) 0.000, +892
Mg4Hg5 (P63/mcm) -0.242, +910
MgTl7 (I4/mmm) -0.006, +912
Mg5Hg6 (Immm) -0.264, +914
Rb2Hg3 (Cmce) -0.220, +935
RbTl7 (Immm) -0.018, +936
MgTl6 (R-3m) 0.009, +960
MgHg (Pm-3m) -0.314, +981
MgTl5 (Cm) -0.013, +984
MgTl5 (P-6m2) -0.009, +988
MgTl5 (Amm2) -0.004, +993
RbTl5 (C2/m) -0.047, +999
Rb3Hg4 (Immm) -0.217, +1019
RbTl4 (I4/mmm) -0.072, +1046
Rb3Tl13 (Amm2) -0.039, +1052
Rb3Tl11 (Immm) -0.081, +1069
Rb2Tl7 (P-3m1) -0.089, +1077
Rb5Tl11Hg2 (Amm2) -0.124, +1090
Mg2Tl7 (P-31m) -0.006, +1096
Rb5Hg6 (Cmmm) -0.214, +1097
RbTl3 (Cmcm) -0.108, +1119
MgTl3 (Imm2) -0.021, +1134
Mg6Hg5 (Immm) -0.277, +1134
MgTl3 (Pm-3m) -0.017, +1138
MgTl3 (P-6m2) -0.011, +1144
RbTl3 (P63/mmc) -0.072, +1156
Mg5Hg4 (P63/mcm) -0.279, +1158
Mg3Tl8 (C2/m) -0.023, +1175
Rb15Hg16 (I41/a) -0.213, +1181
Mg2Tl5 (I4/mmm) -0.010, +1213
Mg4Hg3 (R-3m) -0.261, +1218
Mg3Tl7 (C2/m) -0.028, +1222
RbTl3 (I-4m2) -0.003, +1224
RbHg (P-1) -0.210, +1231
RbHg (Cmcm) -0.185, +1256
Rb2Tl5 (C2/c) -0.049, +1257
Mg2TlHg (Fm-3m) -0.189, +1273
RbTl2 (Imma) -0.135, +1275
RbHg (Pm-3m) -0.162, +1278
MgTl2 (Cmcm) -0.034, +1280
MgTl2 (P-6m2) -0.032, +1281
MgTl2 (I4/mmm) -0.032, +1281
Mg3Hg2 (P4/mbm) -0.265, +1286
MgTl2 (Cm) -0.026, +1287
RbTl2 (P63/mmc) -0.113, +1298
Rb5Tl9 (P-62m) -0.140, +1322
Mg5Hg3 (P63/mcm) -0.290, +1326
Mg3Tl5 (Cmcm) -0.045, +1347
Mg5Hg3 (I4/mcm) -0.256, +1360
Rb5Mg2Tl11 (Amm2) -0.129, +1370
Mg2Tl3 (R-3m) -0.047, +1392
Rb6Hg5 (P63/m) -0.172, +1398
Rb5Hg4 (C2/m) -0.172, +1427
Mg5Tl7 (C2/m) -0.032, +1439
Mg2Hg (Pnma) -0.278, +1444
Rb8Tl11 (R-3c) -0.151, +1451
Rb2Tl3 (I4/mmm) -0.096, +1460
Mg3Tl4 (R3) -0.033, +1460
Mg4Tl5 (P63/mcm) -0.048, +1476
Rb4Hg3 (P-3) -0.158, +1486
Mg2Hg (Cmcm) -0.212, +1511
Mg13Tl16 (I-43m) -0.019, +1512
Mg5Tl6 (C2/m) -0.027, +1517
MgTl (Pm-3m) -0.094, +1536
MgTl (Pmma) -0.094, +1536
MgTl (P4/mmm) -0.094, +1536
MgTl (R-3m) -0.091, +1539
Rb7Hg5 (I4mm) -0.134, +1544
RbMg4Tl5 (P4/mmm) -0.105, +1554
RbMg3Tl4 (R-3m) -0.107, +1559
Rb3Hg2 (Immm) -0.150, +1576
Mg7Hg3 (C2/m) -0.227, +1581
Mg5Hg2 (Ibam) -0.244, +1601
RbTl (Cmce) -0.134, +1641
Mg8Hg3 (R-3c) -0.236, +1643
Mg6Tl5 (Immm) -0.067, +1648
Mg5Tl4 (P63/mcm) -0.076, +1659
RbTl (Cmcm) -0.100, +1675
Mg6Tl2Hg (P-62m) -0.178, +1693
RbTl (P63/mmc) -0.078, +1697
Mg16Tl13 (I-43m) -0.017, +1711
Mg13Tl9 (P-3m1) -0.088, +1714
Mg4Tl3 (P63/m) -0.045, +1720
RbTl (Fd-3m) -0.049, +1726
Mg7Tl5 (C2/m) -0.053, +1735
Mg3Hg (P63/mmc) -0.195, +1742
Mg3Hg (P63/mmc) -0.193, +1744
Mg3Hg (Pm-3m) -0.178, +1759
Mg3Hg (R32) -0.173, +1764
Mg3Tl2 (R-3m) -0.052, +1767
Mg5Tl3 (Cmmm) -0.089, +1778
Rb2Hg (C2/m) -0.138, +1779
RbMg6Tl4 (P-6m2) -0.120, +1795
Mg5Tl3 (I4/mcm) -0.063, +1804
Mg2Tl (P-62m) -0.111, +1835
Rb5Tl4 (R-3m) -0.057, +1839
Mg7Hg2 (P-3m1) -0.143, +1865
Mg6TlHg (P4/mmm) -0.126, +1894
Mg7Tl3 (C2/m) -0.079, +1931
Mg5Tl2 (Ibam) -0.102, +1934
Mg9Tl2Hg (P4/mmm) -0.110, +1939
Mg4Hg (I4/m) -0.111, +1954
Rb2Mg5Tl3 (I4/mmm) -0.109, +1958
Mg12Tl3Hg (P4/mmm) -0.101, +1961
Mg15Tl4Hg (P4/mmm) -0.096, +1974
Mg8Tl3 (C2/m) -0.058, +2003
Mg3Tl (R-3m) -0.078, +2026
Mg3Tl (Pm-3m) -0.077, +2027
Mg3Tl (P63/mmc) -0.076, +2028
Mg5Hg (P-62m) -0.104, +2047
Mg5Hg (R32) -0.099, +2052
Mg5Hg (Amm2) -0.092, +2059
RbMg2Tl (Cmcm) -0.076, +2101
Mg7Tl2 (P-31m) -0.020, +2137
Mg4Tl (I4/m) -0.040, +2159
Mg13Hg2 (P-1) -0.074, +2163
Mg7Hg (P-6m2) -0.077, +2181
Mg13Tl3 (Amm2) -0.024, +2199
Mg8Hg (I4/mmm) -0.060, +2233
Mg5Tl (Amm2) -0.026, +2236
Mg13Tl2 (P-1) -0.017, +2309
Mg7Tl (I4/mmm) -0.027, +2314
Mg8Tl (I4/mmm) -0.022, +2346
Mg15Tl (P-6m2) -0.014, +2446
Rb7Hg (R-3m) 0.010, +2522
Mg (P63/mmc) 0.000, +2579
Mg (P63/mmc) 0.007, +2586
Mg (Im-3m) 0.030, +2608
Mg (I4/mmm) 0.030, +2608
RbMg13 (Fm-3c) 0.054, +2654
Rb (Fm-3m) 0.000, +2870
Rb (I4/mmm) 0.000, +2870
Rb (Im-3m) 0.001, +2871
Rb (P-1) 0.001, +2871

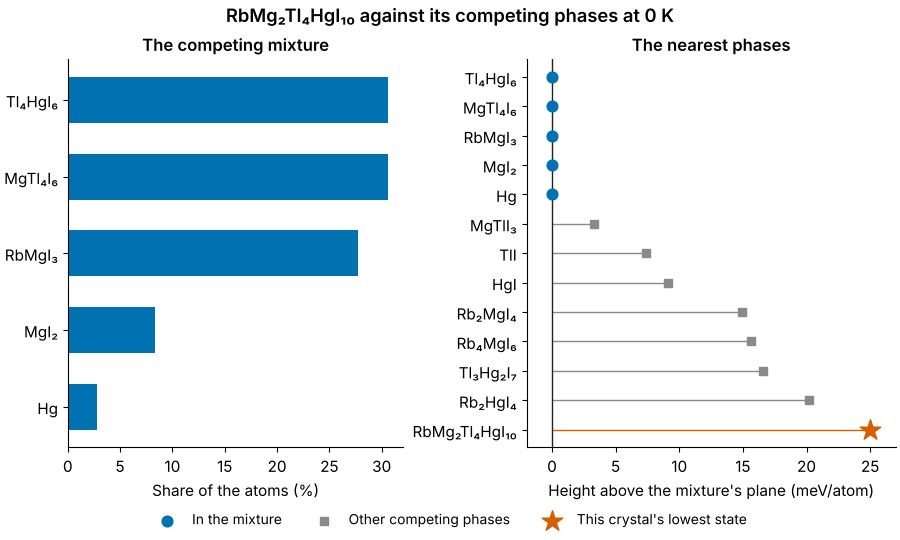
At 0 K the lowest state of RbMg2Tl4HgI10 lies 25.0 meV/atom above the lowest mixture of the competing phases that were tried, which by shares of the atoms is 31% Tl4HgI6, 31% MgTl4I6, 28% RbMgI3, 8.3% MgI2 and 2.8% Hg. On the right, the lowest form of each nearby phase is set against a plane through the mixture's energies.

## The polymorphs against temperature

A polymorph is one ordered structure, or one framework with all its orderings, and states of nearly the same structure count as one. Its free energy is its static energy, with the free energy of its own orderings if it has any, plus harmonic vibrations, which for a framework are interpolated between those of up to three orderings. The symmetry copies of a framework's lowest ordering don't count as entropy in it, though some may remain where its symmetry wasn't found. Polymorphs don't mix: at each temperature the crystal takes the one of lowest free energy. The harmonic estimate flatters floppy frameworks, above all when hot, and knows nothing of melting. Orderings are worked out for only a few frameworks at most, so any other polymorph has no entropy of mixing, and its free energy is an upper bound.

The polymorphs in order of free energy at 300 K, with the space group (at a tolerance of its own, so it can differ from the other tables') and the volume in Å³/atom of the lowest state, and the energy in meV per atom above the products: static, and then the free energy at 100, 300, 600 and 900 K:
F1, P2, 37.71: +25.0; +22.7, +16.5, +10.9, +24.9 (orderings of one framework)
S27, C222, 38.25: +30.1; +27.7, +21.4, +15.5, +30.0
F3, P1, 37.91: +29.7; +27.5, +21.8, +16.3, +30.1 (orderings of one framework)
S253, Pm, 38.67: +37.2; +33.4, +24.5, +14.7, +25.3
S118, C222, 38.52: +33.2; +31.1, +25.3, +20.4, +35.8
S135, C2, 38.40: +34.0; +31.6, +25.5, +19.9, +34.8
S194, P1, 37.99: +35.8; +33.2, +26.5, +20.2, +34.2
S14, P1, 37.08: +29.3; +28.7, +27.1, +28.0, +49.2 (orderings of one framework, which takes in F2)
S33, P1, 36.95: +30.4; +29.3, +27.1, +27.1, +47.3 (its lowest state is S32)
S179, P1, 37.95: +35.3; +33.1, +27.1, +21.9, +37.0
S378, P1, 38.70: +40.1; +36.3, +27.4, +17.6, +28.3
S202, P1, 38.09: +36.1; +33.8, +27.8, +22.4, +37.0
S48, P1, 37.09: +31.0; +30.2, +28.7, +29.5, +50.3
S65, P1, 37.19: +31.7; +30.9, +29.0, +29.6, +50.2
S424, P1, 38.79: +41.3; +37.9, +29.5, +20.5, +31.9
S452, P1, 38.97: +41.8; +38.2, +29.7, +20.5, +31.7
S593, P1, 39.22: +45.1; +41.3, +32.3, +22.4, +32.9 (soft modes, so its free energy is rough)
S639, P1, 39.23: +46.4; +42.3, +32.6, +21.8, +31.4 (soft modes, so its free energy is rough)
S648, P1, 39.15: +46.6; +42.7, +33.4, +23.1, +33.1 (soft modes, so its free energy is rough)
S645, P1, 39.20: +46.5; +42.7, +33.8, +24.0, +34.5 (soft modes, so its free energy is rough)
S1061, P1, 39.15: +52.5; +50.1, +43.9, +38.3, +53.0 (vibrations borrowed from the most alike state)
S696, P1, 37.71: +47.8; +46.9, +44.5, +44.4, +64.6 (vibrations borrowed from the most alike state)
F4, P1, 40.34: +85.0; +81.2, +73.1, +64.5, +76.1 (orderings of one framework)

Would RbMg2Tl4HgI10 split into other compounds? At each temperature in K, its lowest polymorph, that polymorph's free energy in meV per atom above the products', so that it splits where this is positive, and the reaction:
0 (static): S1, +25.0; 2 RbMg2Tl4HgI10 → MgI2 + Tl4HgI6 + Hg + MgTl4I6 + 2 RbMgI3
100: F1, +22.7; 2 RbMg2Tl4HgI10 → MgI2 + Tl4HgI6 + Hg + MgTl4I6 + 2 RbMgI3
200: F1, +19.6; 2 RbMg2Tl4HgI10 → MgI2 + Tl4HgI6 + Hg + MgTl4I6 + 2 RbMgI3
300: F1, +16.5; 2 RbMg2Tl4HgI10 → MgI2 + Tl4HgI6 + Hg + MgTl4I6 + 2 RbMgI3
450: F1, +12.3; 2 RbMg2Tl4HgI10 → Tl4HgI6 + Hg + MgTl4I6 + 2 MgI2 + Rb2MgI4
600: F1, +10.9; 2 RbMg2Tl4HgI10 → Tl4HgI6 + MgTl4I6 + 2 MgI2 + Rb2MgI4 + Hg (gas)
750: F1, +16.9; 2 RbMg2Tl4HgI10 → 3 MgI2 + 8 TlI + Rb2MgI4 + HgI2 (gas) + Hg (gas)
900: F1, +24.9; 2 RbMg2Tl4HgI10 → 3 MgI2 + 8 TlI + Rb2MgI4 + HgI2 (gas) + Hg (gas)

In this potential, at 100, 200 and 300 K RbMg2Tl4HgI10 is unstable, and would split into Hg, MgI2, MgTl4I6, RbMgI3 and Tl4HgI6; at 450 K it is unstable, and would split into Hg, MgI2, MgTl4I6, Rb2MgI4 and Tl4HgI6; at 600 K it is unstable, and would split into MgI2, MgTl4I6, Rb2MgI4, Tl4HgI6 and Hg gas; at 750 and 900 K it is unstable, and would split into MgI2, Rb2MgI4, TlI, Hg gas and HgI2 gas. The products are the lowest mixture of the competing phases at each temperature, as ordered harmonic solids or ideal gases at 1 bar. There are no liquids, so a temperature at which a gas appears is rough. They form no solid solutions, which flatters a hot crystal. Nothing here says how fast it would split. Among the products at 0 K, MgTl4I6 and RbMgI3 came from a known structure with an element swapped. Hg had over 1% of imaginary modes in a small supercell, which were counted as real, so the products' free energy is rough.

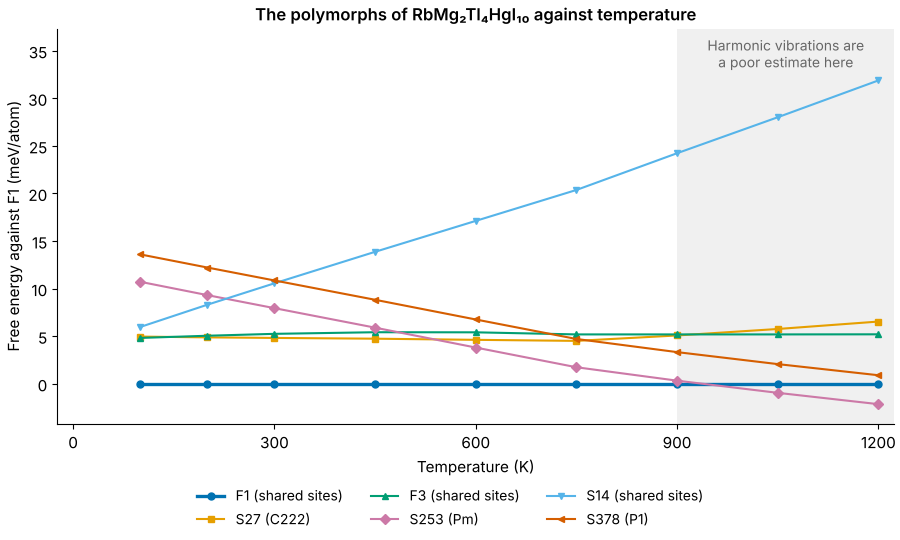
The free energies of the 6 polymorphs that come nearest to the lowest at some temperature up to 900 K, each with harmonic vibrations and any orderings of its own. The lowest is F1 from 100 to 900 K. The next is S27 at 300 K, 4.8 meV/atom higher, and S253 at 900 K, 0.3 meV/atom higher.

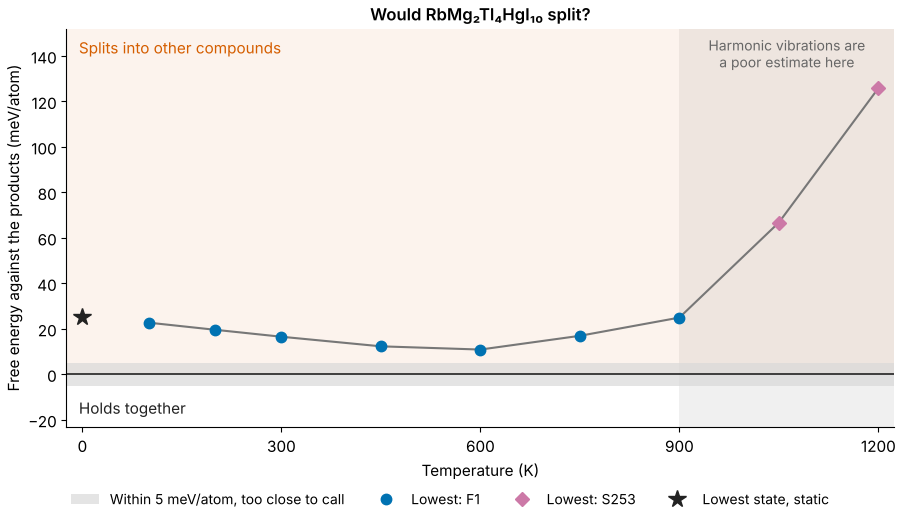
The free energy of the lowest polymorph against the lowest products at each temperature, in the learned potential with harmonic vibrations on both sides. It lies at +16.5 meV/atom at 300 K and +24.9 at 900 K. The products are Hg, MgI2, MgTl4I6, RbMgI3 and Tl4HgI6 at 300 K, and MgI2, Rb2MgI4, TlI, Hg gas and HgI2 gas at 900 K. By 1200 K they are Rb2MgI4, Hg gas, HgI2 gas, MgI2 gas and TlI gas. They form no solid solutions, and nothing is allowed to melt.
